# Isotope shifts of the vibrations: Ba4Ti3Si3, polymorph S13

Ba4Ti3Si3 is treated as an alloy, with no charges.

The modes are from r²SCAN+rVV10, in our DFT code. The log of the vibrations tells of the occupations.

Changing an isotope changes the masses and leaves the force constants alone, so the shifts show which atoms each line belongs to. The dynamical matrix was built again from the force constants that were calculated for the vibrations at Γ, with each of the elements below in turn given another mass, and modes were paired by the overlap of their eigenvectors. A star marks a pair whose squared overlap is under 0.7, where the new mass mixes neighbouring modes and the shift means little. The masses are physical constants.

| Element | Usual mass (amu) | Substituted mass (amu) |
| --- | --- | --- |
| Si | 28.085 | 29.974 |
| Ti | 47.867 | 49.945 |
| Ba | 137.327 | 133.905 |

| cm⁻¹ | Symmetry | Si's share (%), and shift with ³⁰Si (cm⁻¹) | Ti's share (%), and shift with ⁵⁰Ti (cm⁻¹) | Ba's share (%), and shift with ¹³⁴Ba (cm⁻¹) |
| --- | --- | --- | --- | --- |
| 9.4 | A | 8, -0.02 | 10, -0.02 | 82, 0.10 |
| 11.7 | A | 7, -0.03 | 11, -0.03 | 82, 0.12 |
| 21.1 | A | 1, -0.01 | 1, -0.01 | 98, 0.26 |
| 22.6 | A | 1, -0.01 | 0, 0.00 | 98, 0.28 |
| 27.5 | A | 1, -0.01 | 0, 0.00 | 99, 0.35 |
| 28.7 | A | 1, -0.01 | 1, 0.00 | 98, 0.36 |
| 30.4 | A | 2, -0.02 | 1, -0.01 | 97, 0.38 |
| 32.8 | A | 2, -0.02 | 2, -0.01 | 97, 0.40 |
| 33.5 | A | 1, -0.01 | 1, -0.01 | 98, 0.42 |
| 34.7 | A | 1, -0.01 | 1, -0.01 | 98, 0.43 |
| 35.7 | A | 2, -0.02 | 1, -0.01 | 98, 0.44 |
| 36.9 | A | 2, -0.03 | 1, -0.01 | 97, 0.45 |
| 37.8 | A | 2, -0.02 | 1, -0.01 | 97, 0.46 |
| 39.0 | A | 2, -0.02 | 1, -0.01 | 97, 0.48 |
| 39.9 | A | 4, -0.06 | 7, -0.06 | 89, 0.45 |
| 40.5 | A | 4, -0.06 | 3, -0.03 | 92, 0.47 |
| 41.4 | A | 2, -0.02 | 2, -0.02 | 96, 0.51 |
| 42.2 | A | 2, -0.02 | 2, -0.02 | 96, 0.52 |
| 42.9 | A | 1, -0.01 | 1, -0.01 | 98, 0.54 |
| 44.4 | A | 2, -0.03 | 1, -0.01 | 97, 0.54 |
| 45.4 | A | 5, -0.07 | 6, -0.06 | 89, 0.52 |
| 47.0 | A | 2, -0.04 | 2, -0.02 | 95, 0.57 |
| 49.9 | A | 2, -0.04 | 3, -0.03 | 95, 0.60 |
| 50.6 | A | 3, -0.06 | 5, -0.06 | 92, 0.59 |
| 52.5 | A | 3, -0.05 | 5, -0.06 | 92, 0.61 |
| 53.6 | A | 3, -0.06 | 5, -0.06 | 92, 0.62 |
| 54.5 | A | 3, -0.06 | 6, -0.07 | 91, 0.63 |
| 55.2 | A | 3, -0.06 | 5, -0.06 | 92, 0.65 |
| 55.4 | A | 2, -0.03 | 4, -0.04 | 94, 0.67 |
| 55.9 | A | 4, -0.08 | 8, -0.10 | 88, 0.62 |
| 56.8 | A | 3, -0.06 | 5, -0.06 | 92, 0.66 |
| 58.3 | A | 3, -0.06 | 6, -0.07 | 91, 0.67 |
| 58.9 | A | 2, -0.04 | 3, -0.03 | 95, 0.71 |
| 59.4 | A | 2, -0.04 | 1, -0.02 | 97, 0.73 |
| 60.3 | A | 2, -0.05 | 4, -0.05 | 94, 0.72 |
| 61.0 | A | 4, -0.07 | 4, -0.05 | 93, 0.72 |
| 62.6 | A | 1, -0.02 | 0, 0.00 | 99, 0.79 |
| 63.6 | A | 2, -0.04 | 1, -0.02 | 97, 0.78 |
| 64.4 | A | 1, -0.03 | 1, -0.02 | 97, 0.80 |
| 65.4 | A | 3, -0.07 | 2, -0.03 | 95, 0.79 |
| 66.2 | A | 3, -0.06 | 3, -0.05 | 94, 0.79 |
| 67.1 | A | 4, -0.09 | 5, -0.07 | 91, 0.77 |
| 67.6 | A | 4, -0.10 | 6, -0.09 | 89, 0.77 |
| 69.4 | A | 2, -0.05 | 2, -0.04 | 96, 0.84 |
| 70.0 | A | 2, -0.06 | 3, -0.06 | 94, 0.84 |
| 70.6 | A | 3, -0.07 | 4, -0.06 | 93, 0.84 |
| 71.1 | A | 5, -0.12 | 8, -0.13 | 87, 0.78 |
| 71.9 | A | 3, -0.06 | 4, -0.06 | 93, 0.85 |
| 72.7 | A | 4, -0.09 | 9, -0.13 | 88, 0.81 |
| 73.9 | A | 2, -0.06 | 3, -0.04 | 95, 0.89 |
| 74.5 | A | 2, -0.06 | 2, -0.04 | 95, 0.90 |
| 75.1 | A | 2, -0.06 | 2, -0.03 | 96, 0.92 |
| 75.4 | A | 2, -0.05 | 2, -0.03 | 96, 0.92 |
| 75.8 | A | 4, -0.11 | 5, -0.08 | 91, 0.88 |
| 77.0 | A | 2, -0.05 | 2, -0.03 | 96, 0.94 |
| 77.7 | A | 4, -0.09 | 4, -0.06 | 93, 0.91 |
| 78.8 | A | 3, -0.08 | 3, -0.06 | 94, 0.94 |
| 79.5 | A | 3, -0.07 | 3, -0.06 | 94, 0.95 |
| 80.7 | A | 3, -0.07 | 2, -0.03 | 96, 0.98 |
| 81.4 | A | 3, -0.10 | 4, -0.07 | 93, 0.95 |
| 81.7 | A | 3, -0.07 | 4, -0.06 | 94, 0.97 |
| 83.1 | A | 2, -0.05 | 3, -0.05 | 95, 1.01 |
| 84.9 | A | 2, -0.06 | 2, -0.03 | 96, 1.04 |
| 85.8 | A | 2, -0.05 | 3, -0.07 | 95, 1.03 |
| 86.6 | A | 5, -0.15 | 12, -0.23 | 83, 0.90 |
| 89.0 | A | 4, -0.11 | 4, -0.08 | 92, 1.04 |
| 89.9 | A | 2, -0.05 | 3, -0.06 | 95, 1.09 |
| 92.3 | A | 4, -0.14 | 7, -0.18 | 89, 1.02 |
| 92.6 | A | 6, -0.18 | 13, -0.24 | 81, 0.96 |
| 94.4 | A | 8, -0.25 | 15, -0.31 | 77, 0.92 |
| 97.3 | A | 8, -0.28 | 43, -0.94 | 49, 0.58 |
| 98.4 | A | 13, -0.44 | 61, -1.26 | 25, 0.33 |
| 102.8 | A | 13, -0.44 | 32, -0.67 | 55, 0.74 |
| 105.2 | A | 11, -0.39 | 53, -1.13 | 37, 0.51 |
| 108.0 | A | 19, -0.73 | 58, -1.32 | 22, 0.31 |
| 109.5 | A | 30, -1.06 | 39, -0.91 | 32, 0.45 |
| 116.7 | A | 20, -0.85 | 33, -0.83 | 46, 0.69 |
| 120.1 | A | 18, -0.72 | 56, -1.41 | 26, 0.41 |
| 123.5 | A | 47, -1.87 | 36, -1.00 | 17, 0.27 |
| 128.1 | A | 49, -2.28 | 44, -1.34 | 7, 0.12 |
| 130.5 | A | 25, -0.99 | 69, -1.86 | 5, 0.09 |
| 133.4 | A | 28, -1.12 | 67, -1.82 | 6, 0.10 |
| 137.9 | A | 22, -0.99 | 67, -1.94 | 11, 0.20 |
| 139.6 | A | 36, -1.58 | 55, -1.59 | 9, 0.17 |
| 144.8 | A | 18, -1.07* | 78, -2.43 | 4, 0.07 |
| 146.4 | A | 45, -2.06* | 52, -1.64 | 3, 0.07 |
| 149.0 | A | 36, -1.79 | 61, -1.93 | 2, 0.05 |
| 150.9 | A | 32, -1.54 | 65, -2.07 | 4, 0.07 |
| 156.5 | A | 34, -1.79 | 63, -2.12 | 2, 0.05 |
| 159.1 | A | 29, -1.57 | 69, -2.36 | 2, 0.03 |
| 162.2 | A | 27, -1.42 | 70, -2.40 | 2, 0.05 |
| 163.4 | A | 23, -1.24 | 74, -2.55 | 2, 0.05 |
| 166.4 | A | 44, -2.47 | 53, -1.92 | 4, 0.08 |
| 170.3 | A | 26, -1.24* | 73, -2.60 | 1, 0.03 |
| 172.4 | A | 19, -1.11 | 80, -2.94 | 1, 0.02 |
| 173.7 | A | 86, -5.13* | 6, -0.51* | 8, 0.17 |
| 174.6 | A | 22, -1.46 | 77, -2.88 | 1, 0.02 |
| 176.6 | A | 24, -1.44 | 74, -2.56* | 2, 0.04 |
| 177.3 | A | 36, -1.79 | 63, -2.34 | 2, 0.04 |
| 179.1 | A | 89, -5.23* | 5, -0.09 | 6, 0.15 |
| 179.7 | A | 31, -1.84 | 68, -2.62 | 1, 0.02 |
| 182.6 | A | 85, -5.30 | 10, -0.01* | 6, 0.13 |
| 183.5 | A | 42, -2.16 | 57, -2.66* | 1, 0.03 |
| 184.4 | A | 25, -1.43 | 74, -3.07 | 1, 0.02 |
| 185.5 | A | 84, -5.44 | 9, -0.43* | 6, 0.20* |
| 185.6 | A | 35, -1.83 | 64, -2.56* | 1, -0.01* |
| 188.0 | A | 35, -2.14 | 63, -2.18* | 1, 0.03 |
| 191.1 | A | 29, -2.01 | 71, -2.90 | 1, 0.02 |
| 194.7 | A | 28, -2.17* | 71, -3.00 | 1, 0.03 |
| 195.4 | A | 86, -5.50 | 7, 0.05* | 6, 0.16 |
| 196.9 | A | 41, -2.06* | 57, -2.94* | 2, 0.05 |
| 198.3 | A | 43, -2.40 | 56, -2.21 | 1, 0.02 |
| 199.6 | A | 87, -6.07* | 8, -0.36 | 6, 0.15 |
| 201.6 | A | 22, -1.49 | 77, -3.29 | 0, 0.01 |
| 202.8 | A | 34, -2.40 | 65, -2.77 | 1, 0.03 |
| 206.2 | A | 35, -2.20 | 64, -2.69 | 1, 0.03 |
| 209.8 | A | 26, -1.78 | 73, -3.26 | 1, 0.02 |
| 211.0 | A | 38, -2.65 | 61, -2.71 | 1, 0.03 |
| 215.5 | A | 23, -1.78 | 76, -3.51 | 1, 0.02 |
| 216.0 | A | 27, -1.80 | 73, -3.31 | 1, 0.02 |
| 218.2 | A | 24, -1.74 | 75, -3.47 | 1, 0.02 |
| 222.9 | A | 15, -1.16 | 85, -3.99 | 0, 0.01 |
| 224.1 | A | 23, -1.76 | 76, -3.63 | 1, 0.02 |
| 226.6 | A | 13, -1.00 | 87, -4.14 | 0, 0.01 |
| 227.8 | A | 16, -1.26 | 83, -4.02 | 0, 0.01 |
| 234.6 | A | 19, -1.58 | 80, -4.00 | 0, 0.01 |
| 236.1 | A | 24, -2.03 | 75, -3.83 | 0, 0.01 |
| 238.0 | A | 26, -2.16 | 74, -3.78 | 0, 0.01 |
| 238.8 | A | 13, -1.02 | 87, -4.38 | 0, 0.01 |
| 239.6 | A | 12, -0.91 | 88, -4.37 | 0, 0.01 |
| 248.5 | A | 29, -2.52 | 70, -3.74 | 0, 0.01 |
| 251.7 | A | 19, -1.73 | 81, -4.35 | 0, 0.01 |
| 255.8 | A | 31, -2.80 | 69, -3.78 | 0, 0.01 |
| 258.8 | A | 24, -2.32 | 76, -4.20 | 1, 0.02 |
| 262.3 | A | 31, -2.42 | 69, -3.91 | 0, 0.01 |
| 262.7 | A | 63, -5.13 | 37, -1.93 | 1, 0.02 |
| 263.7 | A | 61, -5.23 | 39, -2.00 | 1, 0.03 |
| 268.0 | A | 73, -5.97 | 27, -1.45 | 1, 0.02 |
| 270.2 | A | 75, -6.32 | 25, -1.35 | 1, 0.02 |
| 273.2 | A | 67, -5.63 | 32, -1.74 | 1, 0.02 |
| 274.3 | A | 69, -5.51 | 31, -1.62 | 1, 0.03 |
| 280.7 | A | 64, -5.68 | 35, -2.02 | 1, 0.03 |
| 284.6 | A | 67, -6.05 | 33, -1.93 | 0, 0.02 |
| 288.6 | A | 73, -6.75 | 26, -1.58 | 1, 0.02 |
| 289.5 | A | 77, -7.02 | 22, -1.30 | 1, 0.02 |
| 294.1 | A | 69, -6.47 | 30, -1.84 | 0, 0.01 |
| 295.1 | A | 69, -6.41 | 31, -1.85 | 0, 0.02 |
| 307.5 | A | 77, -7.46 | 23, -1.47 | 0, 0.01 |
| 312.7 | A | 78, -7.87 | 21, -1.39 | 0, 0.01 |
| 315.5 | A | 78, -7.84 | 22, -1.41 | 0, 0.01 |
| 316.9 | A | 85, -8.43 | 15, -0.97 | 0, 0.01 |
| 318.9 | A | 78, -7.86 | 22, -1.46 | 0, 0.01 |
| 320.9 | A | 78, -7.86 | 22, -1.42 | 0, 0.01 |
| 326.4 | A | 69, -7.34 | 30, -2.13 | 0, 0.01 |
| 328.4 | A | 71, -7.29 | 28, -1.87 | 0, 0.01 |
| 332.4 | A | 69, -7.58 | 31, -2.20 | 0, 0.01 |
| 333.8 | A | 71, -7.71 | 29, -2.05 | 0, 0.01 |
| 335.0 | A | 78, -8.10 | 22, -1.48 | 0, 0.01 |
| 337.4 | A | 73, -7.76 | 27, -1.91 | 0, 0.01 |
| 338.0 | A | 75, -7.66 | 25, -1.55 | 0, 0.01 |
| 340.6 | A | 84, -8.85 | 16, -1.10 | 0, 0.01 |
| 342.5 | A | 72, -7.76 | 28, -1.91 | 0, 0.01 |
| 346.2 | A | 75, -8.26 | 25, -1.80 | 0, 0.01 |
| 349.3 | A | 74, -8.13 | 26, -1.87 | 0, 0.00 |
| 349.8 | A | 73, -8.04 | 27, -1.93 | 0, 0.00 |
| 354.6 | A | 72, -8.08 | 28, -2.03 | 0, 0.00 |
| 355.7 | A | 71, -8.01 | 29, -2.11 | 0, 0.00 |
| 359.9 | A | 67, -7.64 | 33, -2.47 | 0, 0.00 |
| 360.6 | A | 66, -7.54 | 34, -2.50 | 0, 0.00 |
| 361.6 | A | 67, -7.56 | 33, -2.46 | 0, 0.00 |
| 363.1 | A | 64, -7.37 | 36, -2.67 | 0, 0.00 |
| 373.8 | A | 79, -9.31 | 21, -1.64 | 0, 0.00 |
| 377.3 | A | 74, -8.83 | 26, -2.01 | 0, 0.00 |
| 399.6 | A | 85, -10.73 | 15, -1.25 | 0, 0.00 |
| 403.1 | A | 83, -10.62 | 17, -1.39 | 0, 0.00 |
| 407.3 | A | 75, -9.65 | 25, -2.10 | 0, 0.00 |
| 408.8 | A | 78, -10.05 | 22, -1.84 | 0, 0.00 |

For a small change of mass, or a mode that the element dominates, and unless the mode mixes with a near one of its own symmetry, a shift is close to ω[√(1 − s(1 − m/m′)) − 1], where m and m′ are the two masses and s is the element's share of the kinetic energy. That is exact for a diatomic molecule, and for any mode to first order in the change of mass. For the mode at 400 cm⁻¹ (A) with ³⁰Si that is 399.6 × [√(1 − 0.846 × 0.0630) − 1] = -10.80 cm⁻¹, against -10.73 from the whole matrix. The shifts are harmonic, and leave out the change of volume and the disorder of a mixture of isotopes.

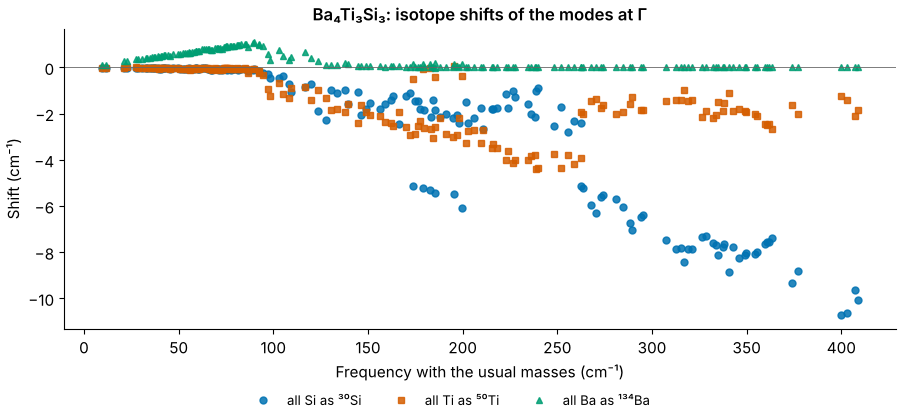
How far each real mode at Γ of polymorph S13 of Ba4Ti3Si3 moves when all atoms of one element are given another isotope's mass.
